# Powder patterns and thermal motion: Sc2SnI8, polymorph F1

DFT here is VASP in r²SCAN+rVV10.

The nominal charges in Sc2SnI8 are Sc +3, Sn +2 and I -1.

The phonons here are calculated in the learned interatomic potential that was used for the structure search.

A powder pattern is how a laboratory would recognise the phase. The lines' places follow from the cell by Bragg's law, λ = 2d sin θ, and their strengths from the structure factor F = Σ f·exp(−2π² g·U·g)·exp(2πi g·r), summed over the atoms. Here g is the reciprocal vector of length 1/d, r an atom's place, U its tensor of mean square displacements, and f its scattering strength. For X-rays f starts at the atomic number and falls with sin θ/λ, and for neutrons it's a fixed length, which doesn't grow with the atomic number. Both come from standard tables for neutral, natural atoms. The wavelength is set to λ = 1.5406 Å (copper Kα₁) throughout.

Polymorph F1's values are those of ordering F1-1 (P-1, 22 atoms) alone. It stands for 100% of the weight at 300 K, which is its own and that of any other orderings that weren't calculated and are assigned to it. It is periodic, so disorder among the sites isn't included.

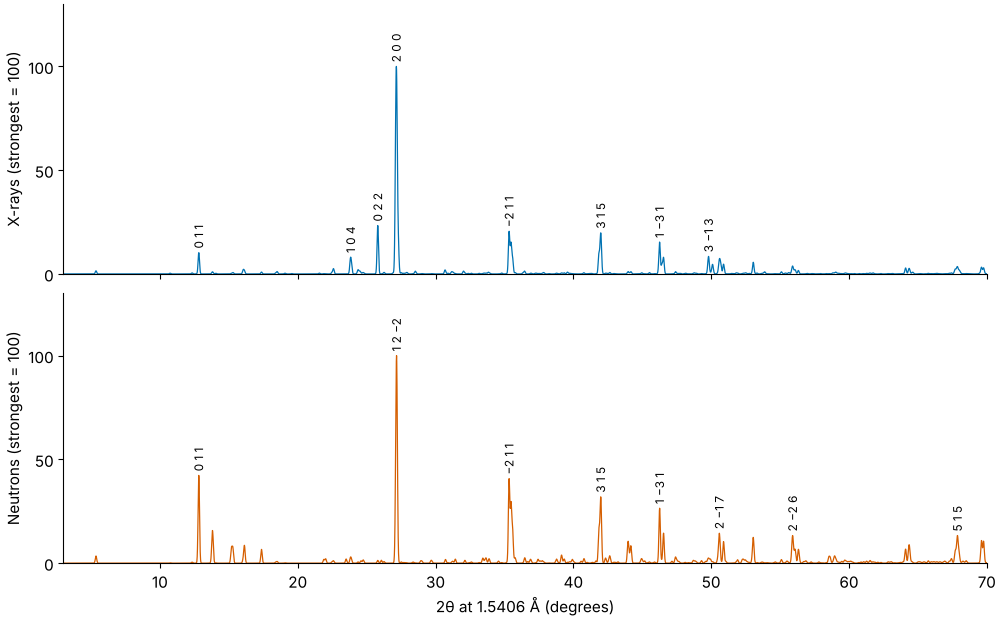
The calculated powder pattern of F1, for X-rays (top) and neutrons (bottom). Lines are given a full width of 0.12°, and some strong peaks are labelled, in the conventional cell of F1, by the reflection that adds the most at their top.

## Polymorph F1

DFT's static cell, in P-1, has a = 7.393, b = 8.035 and c = 16.878 Å, with α = 78.2°, β = 77.5° and γ = 62.9°. The thermal strain comes from the learned potential's phonons in twelve strained cells. To first order it is the elastic compliance times Σ E·γ/V, where E is a mode's energy with its zero-point part, γ its Grüneisen tensor and V the volume. At 300 K that gives 0.64%, 0.91% and 0.69% along a, b and c. The cell then has a = 7.440, b = 8.108 and c = 16.994 Å, with α = 78.1°, β = 77.6° and γ = 63.1°, which is 2.4% larger in volume. The fractional coordinates are left as DFT's.

### Thermal motion

An atom of mass m has U = Σ E·e·e*/(m·ω²), averaged over the mesh's wave vectors and summed over the branches, where E is a mode's energy with its zero-point part and e the atom's part of its eigenvector. These come from the learned potential's harmonic phonons, on a mesh of 12×12×6. A finite mesh misses a little of the longest waves' motion. At 300 K the distinct sites have the following, in Å², with B = 8π²U for the mean.

| Element and Wyckoff letter | x | y | z | Least U | Middle | Greatest | Mean U | B |
| --- | --- | --- | --- | --- | --- | --- | --- | --- |
| Sc i | 0.2497 | 0.5593 | 0.4409 | 0.0173 | 0.0184 | 0.0214 | 0.0190 | 1.50 |
| Sc i | 0.2448 | 0.8004 | 0.1985 | 0.0177 | 0.0196 | 0.0214 | 0.0195 | 1.54 |
| Sn i | 0.7437 | 0.9298 | 0.0750 | 0.0220 | 0.0224 | 0.0375 | 0.0273 | 2.16 |
| I i | 0.2639 | 0.1463 | 0.1145 | 0.0187 | 0.0276 | 0.0297 | 0.0254 | 2.00 |
| I i | 0.8066 | 0.7677 | 0.4745 | 0.0176 | 0.0200 | 0.0309 | 0.0228 | 1.80 |
| I i | 0.2191 | 0.6907 | 0.0491 | 0.0192 | 0.0274 | 0.0291 | 0.0252 | 1.99 |
| I i | 0.2785 | 0.8943 | 0.3492 | 0.0177 | 0.0191 | 0.0337 | 0.0235 | 1.86 |
| I i | 0.6854 | 0.5909 | 0.1636 | 0.0190 | 0.0257 | 0.0415 | 0.0287 | 2.27 |
| I i | 0.8045 | 0.0144 | 0.2293 | 0.0193 | 0.0252 | 0.0401 | 0.0282 | 2.22 |
| I i | 0.6924 | 0.3421 | 0.4143 | 0.0173 | 0.0196 | 0.0332 | 0.0234 | 1.84 |
| I i | 0.7811 | 0.5355 | 0.7104 | 0.0174 | 0.0187 | 0.0338 | 0.0233 | 1.84 |

| T (K) | Mean U of Sc | Mean U of Sn | Mean U of I |
| --- | --- | --- | --- |
| 0 | 0.0027 | 0.0024 | 0.0023 |
| 100 | 0.0071 | 0.0094 | 0.0086 |
| 200 | 0.0131 | 0.0183 | 0.0168 |
| 300 | 0.0193 | 0.0273 | 0.0251 |
| 400 | 0.0255 | 0.0363 | 0.0333 |
| 600 | 0.0381 | 0.0544 | 0.0500 |
| 900 | 0.0571 | 0.0816 | 0.0749 |

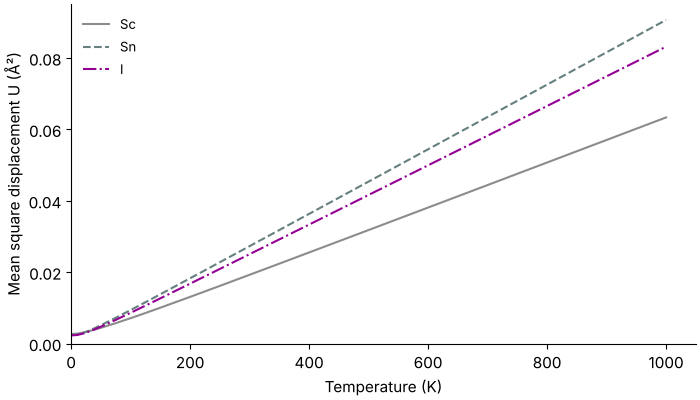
The harmonic mean square displacement along one direction in F1, averaged over directions and over each element's atoms. What remains at 0 K is zero-point motion.

### The strongest X-ray line, worked through

For 2 0 0, d = 3.2845 Å, so 2θ = 27.13° and sin θ/λ = 0.1522 per Å. Each element's sum is over its atoms in the calculated cell of 22, and holds their phases and thermal factors.

| Element | f (electrons) | Sum, real part | Imaginary part |
| --- | --- | --- | --- |
| Sc | 16.58 | −3.853 | 0.000 |
| Sn | 43.17 | −1.904 | 0.000 |
| I | 45.55 | −12.865 | 0.000 |

Adding f times each sum gives |F| = 732.0 electrons. The line's strength is |F|² times the number of equivalent reflections, 2, times the Lorentz and polarisation factor (1 + cos²2θ)/(sin²θ·cos θ) = 33.5. Neutrons have the same form without the factor 1 + cos²2θ.

### Lines

From 2θ = 3.1° to 70°, 231 distinct reflections reach 1% of the strongest for X-rays or for neutrons. These are the 150 strongest. Reflections that overlap are listed apart.

| h k l | d (Å) | 2θ (°) | Equivalents | X-ray F (electrons) | X-ray strength (strongest = 100) | Neutron F (fm) | Neutron strength (strongest = 100) |
| --- | --- | --- | --- | --- | --- | --- | --- |
| 0 0 1 | 16.4670 | 5.36 | 2 | 28.7 | 4.2 | 7.4 | 8.2 |
| 0 1 1 | 6.8987 | 12.82 | 2 | 180.3 | 28.5 | 61.9 | 100.0 |
| 1 0 1 | 6.4163 | 13.79 | 2 | 47.1 | 1.7 | 30.4 | 20.9 |
| 1 1 0 | 6.3934 | 13.84 | 2 | 45.6 | 1.6 | 30.6 | 21.0 |
| 1 0 −1 | 5.8287 | 15.19 | 2 | 34.8 | 0.8 | 29.3 | 16.0 |
| 1 1 2 | 5.7897 | 15.29 | 2 | 39.0 | 0.9 | 29.4 | 16.0 |
| 1 1 −1 | 5.5179 | 16.05 | 2 | 77.0 | 3.3 | 12.3 | 2.5 |
| 0 0 3 | 5.4890 | 16.13 | 2 | 83.1 | 3.8 | 34.2 | 19.4 |
| 0 1 −2 | 5.1007 | 17.37 | 2 | 73.5 | 2.6 | 33.1 | 15.7 |
| 1 1 3 | 4.7903 | 18.51 | 2 | 86.1 | 3.1 | 12.1 | 1.9 |
| 1 −1 0 | 4.0564 | 21.89 | 2 | 36.6 | 0.4 | 21.4 | 4.2 |
| 1 2 1 | 4.0318 | 22.03 | 2 | 21.7 | 0.1 | 23.3 | 4.9 |
| 1 2 0 | 3.9331 | 22.59 | 2 | 101.6 | 2.8 | 15.5 | 2.1 |
| 1 1 4 | 3.9313 | 22.60 | 2 | 124.1 | 4.2 | 8.8 | 0.7 |
| 0 1 4 | 3.7805 | 23.51 | 2 | 8.8 | 0.0 | 24.3 | 4.7 |
| 1 1 −3 | 3.7338 | 23.81 | 2 | 199.9 | 9.8 | 19.0 | 2.8 |
| 1 0 4 | 3.7296 | 23.84 | 2 | 193.8 | 9.2 | 20.1 | 3.1 |
| 2 1 1 | 3.7201 | 23.90 | 2 | 200.0 | 9.8 | 20.1 | 3.1 |
| 1 2 −1 | 3.6480 | 24.38 | 2 | 152.2 | 5.4 | 13.6 | 1.4 |
| 2 1 0 | 3.6314 | 24.49 | 2 | 98.5 | 2.2 | 0.5 | 0.0 |
| −1 1 2 | 3.6172 | 24.59 | 2 | 55.1 | 0.7 | 19.0 | 2.6 |
| 1 2 3 | 3.5945 | 24.75 | 2 | 25.4 | 0.1 | 22.0 | 3.5 |
| 0 2 2 | 3.4493 | 25.81 | 2 | 558.3 | 64.6 | 21.7 | 3.1 |
| 0 2 −1 | 3.4158 | 26.07 | 2 | 19.6 | 0.1 | 22.4 | 3.3 |
| 1 0 −4 | 3.2886 | 27.09 | 2 | 431.4 | 34.8 | 8.7 | 0.5 |
| 1 −1 3 | 3.2861 | 27.11 | 2 | 439.8 | 36.1 | 9.4 | 0.5 |
| 2 0 0 | 3.2845 | 27.13 | 2 | 732.0 | 100.0 | 127.1 | 97.6 |
| 1 2 −2 | 3.2788 | 27.18 | 2 | 702.8 | 91.8 | 122.7 | 90.7 |
| 1 1 5 | 3.2756 | 27.20 | 2 | 718.0 | 95.6 | 125.0 | 93.8 |
| 2 2 2 | 3.2644 | 27.30 | 2 | 452.7 | 37.8 | 10.3 | 0.6 |
| 1 1 −4 | 3.1275 | 28.52 | 2 | 128.7 | 2.8 | 2.3 | 0.0 |
| 2 1 −2 | 3.0844 | 28.92 | 2 | 26.7 | 0.1 | 21.1 | 2.4 |
| 2 0 3 | 3.0089 | 29.67 | 2 | 35.7 | 0.2 | 21.1 | 2.3 |
| 1 −1 4 | 2.9115 | 30.68 | 2 | 171.7 | 4.2 | 4.6 | 0.1 |
| 1 2 −3 | 2.9078 | 30.72 | 2 | 99.6 | 1.4 | 29.3 | 4.1 |
| −1 1 4 | 2.8679 | 31.16 | 2 | 134.4 | 2.5 | 12.2 | 0.7 |
| 0 2 −3 | 2.8434 | 31.44 | 2 | 62.6 | 0.5 | 31.5 | 4.5 |
| 1 0 −5 | 2.7926 | 32.02 | 2 | 168.0 | 3.7 | 3.1 | 0.0 |
| 1 1 6 | 2.7834 | 32.13 | 2 | 93.8 | 1.1 | 27.1 | 3.2 |
| 0 1 6 | 2.6775 | 33.44 | 2 | 56.0 | 0.4 | 30.4 | 3.8 |
| 1 3 2 | 2.6669 | 33.58 | 2 | 4.6 | 0.0 | 24.6 | 2.5 |
| 2 0 −3 | 2.6601 | 33.66 | 2 | 102.4 | 1.2 | 36.6 | 5.4 |
| 1 −2 1 | 2.6480 | 33.82 | 2 | 130.8 | 2.0 | 11.3 | 0.5 |
| 2 2 5 | 2.6432 | 33.89 | 2 | 75.1 | 0.7 | 34.6 | 4.7 |
| 0 2 5 | 2.5926 | 34.57 | 2 | 13.3 | 0.0 | 23.2 | 2.1 |
| −2 1 1 | 2.5387 | 35.33 | 2 | 448.5 | 21.3 | 96.9 | 34.5 |
| −1 1 5 | 2.5381 | 35.33 | 2 | 409.7 | 17.7 | 91.1 | 30.5 |
| 1 −2 2 | 2.5372 | 35.35 | 2 | 409.6 | 17.7 | 91.4 | 30.7 |
| 1 3 −1 | 2.5292 | 35.46 | 2 | 443.3 | 20.6 | 95.2 | 33.1 |
| 1 2 6 | 2.5275 | 35.49 | 2 | 439.7 | 20.2 | 95.3 | 33.2 |
| 2 −1 2 | 2.5225 | 35.56 | 2 | 92.0 | 0.9 | 36.1 | 4.8 |
| 2 3 3 | 2.5202 | 35.60 | 2 | 425.0 | 18.8 | 94.1 | 32.1 |
| 2 3 0 | 2.5097 | 35.75 | 2 | 75.2 | 0.6 | 32.8 | 3.9 |
| 2 2 −3 | 2.5063 | 35.80 | 2 | 31.9 | 0.1 | 27.5 | 2.7 |
| 0 1 −6 | 2.4624 | 36.46 | 2 | 185.8 | 3.4 | 23.8 | 2.0 |
| 2 1 6 | 2.4617 | 36.47 | 2 | 54.0 | 0.3 | 30.3 | 3.2 |
| 3 1 2 | 2.4352 | 36.88 | 2 | 69.9 | 0.5 | 32.9 | 3.7 |
| 3 1 0 | 2.4004 | 37.44 | 2 | 81.5 | 0.6 | 35.1 | 4.1 |
| 1 3 −2 | 2.3815 | 37.74 | 2 | 88.3 | 0.7 | 28.4 | 2.6 |
| 1 0 7 | 2.3195 | 38.79 | 2 | 93.7 | 0.8 | 35.2 | 3.9 |
| 0 3 3 | 2.2996 | 39.14 | 2 | 101.4 | 0.9 | 53.5 | 8.8 |
| 1 2 −5 | 2.2888 | 39.33 | 2 | 105.8 | 0.9 | 35.7 | 3.8 |
| 2 3 −2 | 2.2557 | 39.93 | 2 | 61.2 | 0.3 | 31.2 | 2.9 |
| 0 3 −2 | 2.2224 | 40.56 | 2 | 31.3 | 0.1 | 27.5 | 2.2 |
| 3 0 1 | 2.2111 | 40.78 | 2 | 97.5 | 0.7 | 36.5 | 3.8 |
| 2 2 7 | 2.1674 | 41.64 | 2 | 54.5 | 0.2 | 30.1 | 2.5 |
| 0 1 −7 | 2.1567 | 41.85 | 2 | 589.5 | 25.3 | 114.4 | 35.4 |
| 3 2 −2 | 2.1512 | 41.96 | 2 | 636.5 | 29.3 | 122.4 | 40.4 |
| 3 1 5 | 2.1488 | 42.01 | 2 | 663.6 | 31.7 | 127.1 | 43.5 |
| −2 1 4 | 2.1342 | 42.32 | 2 | 76.4 | 0.4 | 33.6 | 3.0 |
| 3 0 −1 | 2.1321 | 42.36 | 2 | 81.4 | 0.5 | 35.0 | 3.2 |
| 2 3 6 | 2.1200 | 42.61 | 2 | 86.6 | 0.5 | 36.2 | 3.4 |
| 1 1 8 | 2.1179 | 42.66 | 2 | 140.7 | 1.4 | 41.7 | 4.5 |
| 0 2 −6 | 2.0586 | 43.95 | 2 | 121.9 | 1.0 | 53.1 | 7.0 |
| 0 0 8 | 2.0584 | 43.95 | 2 | 105.6 | 0.7 | 51.1 | 6.5 |
| 3 1 −3 | 2.0574 | 43.98 | 2 | 119.3 | 0.9 | 54.6 | 7.4 |
| 3 0 4 | 2.0554 | 44.02 | 2 | 127.8 | 1.1 | 56.9 | 8.0 |
| 3 3 −1 | 2.0500 | 44.14 | 2 | 124.0 | 1.0 | 55.2 | 7.5 |
| 1 3 −4 | 2.0479 | 44.19 | 2 | 121.7 | 1.0 | 37.7 | 3.5 |
| 3 2 6 | 2.0479 | 44.19 | 2 | 121.8 | 1.0 | 56.2 | 7.8 |
| 2 −2 1 | 2.0167 | 44.91 | 2 | 64.8 | 0.3 | 32.4 | 2.5 |
| 3 2 −3 | 2.0142 | 44.97 | 2 | 146.1 | 1.3 | 37.7 | 3.4 |
| 2 4 1 | 2.0055 | 45.18 | 2 | 73.3 | 0.3 | 32.3 | 2.5 |
| −2 2 2 | 1.9625 | 46.22 | 2 | 338.1 | 6.6 | 6.2 | 0.1 |
| −1 3 2 | 1.9619 | 46.24 | 2 | 59.3 | 0.2 | 32.0 | 2.3 |
| −1 2 6 | 1.9611 | 46.26 | 2 | 561.3 | 18.3 | 114.5 | 29.8 |
| 1 −3 1 | 1.9607 | 46.27 | 2 | 571.8 | 19.0 | 116.2 | 30.7 |
| 1 4 0 | 1.9549 | 46.41 | 2 | 325.7 | 6.1 | 5.6 | 0.1 |
| 1 3 7 | 1.9541 | 46.43 | 2 | 341.2 | 6.7 | 7.2 | 0.1 |
| 2 4 4 | 1.9496 | 46.54 | 2 | 591.2 | 20.0 | 119.7 | 32.2 |
| 0 3 6 | 1.9259 | 47.15 | 2 | 55.4 | 0.2 | 31.4 | 2.2 |
| 0 1 −8 | 1.9159 | 47.41 | 2 | 233.5 | 3.0 | 54.0 | 6.4 |
| 2 −2 3 | 1.9119 | 47.52 | 2 | 97.7 | 0.5 | 36.2 | 2.8 |
| 3 4 3 | 1.8685 | 48.69 | 2 | 72.1 | 0.3 | 34.1 | 2.4 |
| 1 −1 8 | 1.8469 | 49.30 | 2 | 91.1 | 0.4 | 33.1 | 2.2 |
| 3 0 −4 | 1.8305 | 49.77 | 2 | 365.0 | 6.5 | 12.8 | 0.3 |
| 3 −1 3 | 1.8292 | 49.81 | 2 | 376.3 | 6.9 | 13.3 | 0.4 |
| 0 3 −5 | 1.8288 | 49.82 | 2 | 338.0 | 5.6 | 10.9 | 0.2 |
| 0 1 9 | 1.8286 | 49.83 | 2 | 346.1 | 5.9 | 11.9 | 0.3 |
| −2 1 6 | 1.8277 | 49.85 | 2 | 85.7 | 0.4 | 34.1 | 2.3 |
| −1 1 8 | 1.8245 | 49.95 | 2 | 133.3 | 0.9 | 40.3 | 3.2 |
| 3 4 0 | 1.8202 | 50.07 | 2 | 369.9 | 6.6 | 13.6 | 0.4 |
| 3 3 7 | 1.8186 | 50.12 | 2 | 391.5 | 7.4 | 15.4 | 0.5 |
| 2 1 −7 | 1.8037 | 50.56 | 2 | 442.6 | 9.3 | 97.1 | 18.5 |
| 2 −1 7 | 1.8019 | 50.62 | 2 | 464.8 | 10.2 | 101.6 | 20.2 |
| 2 3 −5 | 1.8005 | 50.66 | 2 | 269.8 | 3.4 | 2.4 | 0.0 |
| 4 1 1 | 1.7992 | 50.70 | 2 | 309.5 | 4.5 | 4.1 | 0.0 |
| 2 1 9 | 1.7985 | 50.72 | 2 | 285.0 | 3.8 | 2.9 | 0.0 |
| 4 3 3 | 1.7926 | 50.90 | 2 | 523.3 | 12.8 | 112.3 | 24.4 |
| 4 2 5 | 1.7598 | 51.92 | 2 | 139.3 | 0.9 | 43.9 | 3.6 |
| 1 −3 4 | 1.7493 | 52.25 | 2 | 113.9 | 0.6 | 37.6 | 2.6 |
| 4 3 0 | 1.7462 | 52.35 | 2 | 129.0 | 0.7 | 39.8 | 2.9 |
| 3 2 −5 | 1.7424 | 52.48 | 2 | 149.3 | 1.0 | 41.5 | 3.2 |
| 3 0 7 | 1.7271 | 52.98 | 2 | 145.4 | 0.9 | 43.4 | 3.4 |
| 0 4 4 | 1.7247 | 53.06 | 2 | 597.4 | 15.2 | 123.1 | 27.4 |
| 2 −1 8 | 1.6660 | 55.08 | 2 | 129.7 | 0.7 | 38.8 | 2.6 |
| 2 3 −6 | 1.6654 | 55.10 | 2 | 226.1 | 2.0 | 9.6 | 0.2 |
| 2 0 −8 | 1.6443 | 55.87 | 2 | 291.6 | 3.2 | 76.8 | 9.8 |
| 2 1 −8 | 1.6441 | 55.88 | 2 | 218.2 | 1.8 | 54.3 | 4.9 |
| 2 −2 6 | 1.6430 | 55.92 | 2 | 314.9 | 3.7 | 81.5 | 11.0 |
| 4 0 0 | 1.6422 | 55.95 | 2 | 307.7 | 3.6 | 82.8 | 11.4 |
| 2 4 −4 | 1.6394 | 56.05 | 2 | 259.9 | 2.5 | 72.1 | 8.6 |
| 2 2 10 | 1.6378 | 56.11 | 2 | 284.3 | 3.0 | 77.3 | 9.9 |
| 4 4 4 | 1.6322 | 56.32 | 2 | 341.3 | 4.3 | 87.8 | 12.7 |
| −3 1 5 | 1.5759 | 58.52 | 2 | 65.2 | 0.1 | 45.9 | 3.3 |
| 3 −2 2 | 1.5751 | 58.56 | 2 | 71.0 | 0.2 | 47.8 | 3.5 |
| 0 4 −4 | 1.5732 | 58.63 | 2 | 52.4 | 0.1 | 42.3 | 2.8 |
| 0 2 10 | 1.5730 | 58.64 | 2 | 58.3 | 0.1 | 43.4 | 2.9 |
| 3 5 1 | 1.5661 | 58.93 | 2 | 65.2 | 0.1 | 45.9 | 3.2 |
| 3 4 8 | 1.5650 | 58.97 | 2 | 71.9 | 0.2 | 48.1 | 3.6 |
| 0 1 −10 | 1.5628 | 59.06 | 2 | 132.4 | 0.6 | 38.5 | 2.3 |
| 2 −2 7 | 1.5477 | 59.70 | 2 | 125.3 | 0.5 | 38.3 | 2.2 |
| −4 1 1 | 1.4514 | 64.11 | 2 | 437.1 | 5.3 | 103.5 | 14.5 |
| 2 5 −3 | 1.4469 | 64.33 | 2 | 388.7 | 4.2 | 92.5 | 11.5 |
| 2 3 11 | 1.4457 | 64.39 | 2 | 406.0 | 4.5 | 96.8 | 12.6 |
| 5 4 3 | 1.4191 | 65.75 | 2 | 118.3 | 0.4 | 40.9 | 2.2 |
| 2 1 −10 | 1.3904 | 67.28 | 2 | 148.2 | 0.5 | 40.4 | 2.1 |
| 2 5 −4 | 1.3878 | 67.43 | 2 | 199.7 | 1.0 | 52.9 | 3.5 |
| 1 3 −9 | 1.3830 | 67.69 | 2 | 282.1 | 2.0 | 73.6 | 6.8 |
| 1 0 12 | 1.3823 | 67.73 | 2 | 300.9 | 2.2 | 77.7 | 7.6 |
| 5 2 −2 | 1.3807 | 67.82 | 2 | 366.4 | 3.3 | 92.0 | 10.6 |
| 0 5 5 | 1.3797 | 67.88 | 2 | 101.8 | 0.3 | 51.5 | 3.3 |
| 5 1 5 | 1.3797 | 67.88 | 2 | 394.2 | 3.8 | 98.2 | 12.0 |
| 4 4 −4 | 1.3795 | 67.89 | 2 | 332.6 | 2.7 | 84.1 | 8.8 |
| 4 2 10 | 1.3777 | 67.99 | 2 | 374.9 | 3.4 | 93.7 | 10.9 |
| 2 −2 9 | 1.3689 | 68.49 | 2 | 138.8 | 0.5 | 40.5 | 2.0 |
| −3 2 6 | 1.3498 | 69.60 | 2 | 428.5 | 4.3 | 102.1 | 12.6 |
| 3 −3 1 | 1.3493 | 69.63 | 2 | 444.7 | 4.6 | 105.6 | 13.5 |
| 0 5 −3 | 1.3471 | 69.76 | 2 | 404.2 | 3.8 | 96.6 | 11.2 |
| 0 3 11 | 1.3469 | 69.77 | 2 | 405.2 | 3.8 | 97.1 | 11.3 |

## Limits

As a test, six supercells were drawn from the harmonic phonons' own distribution of displacements, with zero-point motion. This is the rms force that the harmonic constants miss in them, as a share of the whole, at the first of 100, 300 and 600 K where it passes 40%. The test's supercell is smaller than the phonons', and has harmonic constants of its own. A large share need not shift an element's mean frequency much.

| T (K) | All atoms of F1 | Sc | Sn | I |
| --- | --- | --- | --- | --- |
| 600 | 37% | 34% | 44% | 36% |

Texture, absorption, anomalous scattering and diffuse scattering are left out. Each ordering is periodic, so lines that come only from its order would be weaker, broader or absent in a disordered sample. With the force constants interpolated between the supercell's own wave vectors, F1 has imaginary modes down to 0.12i THz, which are left out of any sum that meets them. At q = (−1/18, −1/9, 1/9) in the conventional cell's reciprocal axes, interpolation gives 0.12i THz, and a supercell that holds that wave vector gives 0.20 THz. So that mode is an artefact of the interpolation. For Sn in F1 44% of the rms force isn't harmonic at 600 K, so that element's motion is rough from there. No separate long-range electric term is added to the phonons, so the splitting of longitudinal from transverse optical modes is missing at Γ and rough near it.
